# The orderings of Ta5Sb4As5Se8N18 on framework F1

The nominal charges in Ta5Sb4As5Se8N18 are Ta +5, Sb +5, As +5, Se -2 and N -3. This lists ways in which its elements can be arranged on one framework, each relaxed, atoms and cell together. These energies come from a learned interatomic potential, not from DFT, and are for static structures at zero pressure.

Framework F1 was taken from state S1. In its cell of 40 atoms, As and Ta share sites, which gives 252 arrangements. With the shared sites taken as alike it has space group P1, and 1 symmetry operations map the cell on itself. Symmetry leaves 252 distinct ones, and all were relaxed. In 229 the atoms left the framework as they relaxed. Most random orderings don't keep this framework.

The mean cell, in Å and degrees: a 3.551, b 11.572, c 21.837, α 95.9, β 93.5, γ 98.8
Its other atoms, in fractional coordinates:
Sb 0.316 0.012 0.157
Sb 0.229 0.215 0.656
Sb 0.067 0.616 0.021
Sb 0.983 0.405 0.080
Se 0.348 0.452 0.656
Se 0.907 0.166 0.194
Se 0.475 0.504 0.926
Se 0.129 0.985 0.695
Se 0.100 0.778 0.894
Se 0.842 0.234 0.932
Se 0.564 0.803 0.762
Se 0.655 0.732 0.103
N 0.503 0.010 0.355
N 0.988 0.700 0.615
N 0.561 0.513 0.477
N 0.827 0.302 0.801
N 0.531 0.311 0.332
N 0.335 0.953 0.316
N 0.972 0.606 0.784
N 0.193 0.165 0.473
N 0.398 0.449 0.794
N 0.068 0.228 0.447
N 0.681 0.916 0.492
N 0.192 0.674 0.357
N 0.106 0.703 0.403
N 0.622 0.955 0.538
N 0.592 0.407 0.333
N 0.690 0.452 0.504
N 0.120 0.718 0.572
N 0.247 0.132 0.812
The shared sites:
1 0.157 0.950 0.814
2 0.725 0.944 0.003
3 0.309 0.082 0.044
4 0.501 0.630 0.828
5 0.878 0.442 0.748
6 0.345 0.304 0.846
7 0.653 0.654 0.202
8 0.726 0.134 0.755
9 0.726 0.023 0.903
10 0.077 0.507 0.194

Each line gives the elements on the shared sites in that order, the space group before relaxing if it isn't P1, the number of arrangements that symmetry makes the same as this one, the relaxed volume in Å³/atom, and the energy in meV per atom above the lowest state of Ta5Sb4As5Se8N18 that the search found. These are the 100 lowest of the 252, in no order.

As As Ta Ta Ta As Ta As Ta As, ×1, 22.41, +183.0, left the framework
Ta As As As Ta Ta As Ta Ta As, ×1, 22.75, +81.3
Ta As As Ta As Ta As Ta As Ta, ×1, 22.51, +125.9, left the framework
Ta As As As As Ta Ta As Ta Ta, ×1, 23.48, +192.6, left the framework
Ta As Ta As As Ta As Ta Ta As, ×1, 23.31, +140.6, left the framework
Ta As As Ta Ta Ta Ta As As As, ×1, 23.15, +107.0, left the framework
As Ta Ta As Ta As As Ta Ta As, ×1, 22.58, +179.5, left the framework
Ta Ta Ta As As Ta As Ta As As, ×1, 21.80, +192.7, left the framework
As Ta As Ta Ta As As Ta As Ta, ×1, 22.29, +166.5, left the framework
Ta Ta As As Ta Ta As Ta As As, ×1, 22.43, +85.0
As Ta As Ta Ta As As As Ta Ta, ×1, 23.98, +173.4, left the framework
Ta Ta As Ta As Ta As As As Ta, ×1, 22.82, +169.8, left the framework
Ta Ta As As Ta Ta As As Ta As, ×1, 22.19, +109.9, left the framework
As As Ta Ta Ta As Ta Ta As As, ×1, 22.69, +190.3, left the framework
Ta As As Ta As Ta As As Ta Ta, ×1, 22.20, +151.3
As As As As Ta Ta Ta As Ta Ta, ×1, 23.47, +174.5, left the framework
As As Ta As Ta Ta As Ta Ta As, ×1, 23.06, +123.0, left the framework
Ta As As Ta Ta As Ta As Ta As, ×1, 22.01, +132.4, left the framework
As As Ta Ta Ta Ta Ta As As As, ×1, 23.49, +128.1, left the framework
As As As Ta Ta Ta As Ta As Ta, ×1, 23.52, +122.8, left the framework
Ta Ta As As Ta As As Ta Ta As, ×1, 21.79, +168.9, left the framework
As Ta Ta As Ta Ta As Ta As As, ×1, 22.79, +147.0, left the framework
As Ta As Ta As Ta Ta As Ta As, ×1, 24.25, +179.0, left the framework
As Ta As Ta Ta Ta As As As Ta, ×1, 23.01, +169.2, left the framework
As Ta Ta As Ta Ta As As Ta As, ×1, 23.78, +176.9, left the framework
As Ta As Ta As Ta Ta Ta As As, ×1, 23.35, +179.0, left the framework
As As As As Ta Ta Ta Ta As Ta, ×1, 23.94, +187.6, left the framework
Ta As Ta Ta Ta As As As As Ta, ×1, 23.02, +169.1, left the framework
As As As Ta As Ta Ta Ta Ta As, ×1, 24.08, +151.3, left the framework
Ta As As Ta Ta As Ta Ta As As, ×1, 23.00, +123.0, left the framework
As As As Ta Ta Ta As As Ta Ta, ×1, 22.91, +143.6, left the framework
As Ta As As Ta Ta Ta As Ta As, ×1, 22.65, +174.8, left the framework
As Ta Ta Ta As Ta As Ta As As, ×1, 24.30, +125.2, left the framework
As Ta As Ta Ta Ta As Ta As As, ×1, 21.85, +103.2
As As As Ta Ta Ta As Ta Ta As, ×1, 22.47, +63.5
As As Ta As Ta Ta As Ta As Ta, ×1, 24.08, +176.1, left the framework
As As Ta Ta As Ta As Ta Ta As, ×1, 22.21, +163.4
Ta As Ta Ta Ta As As Ta As As, ×1, 21.84, +77.5
Ta As Ta As Ta As Ta Ta As As, ×1, 22.25, +185.8, left the framework
As As As As Ta Ta Ta Ta Ta As, ×1, 23.39, +138.7, left the framework
Ta As Ta Ta Ta As As As Ta As, ×1, 21.43, +78.0
As Ta As As Ta Ta Ta Ta As As, ×1, 22.95, +178.3, left the framework
As Ta Ta Ta As Ta As As Ta As, ×1, 24.48, +161.7, left the framework
Ta Ta As As Ta As As As Ta Ta, ×1, 23.80, +183.6, left the framework
As Ta As Ta Ta Ta As As Ta As, ×1, 24.06, +74.2, left the framework
Ta Ta As Ta As Ta As Ta As As, ×1, 22.11, +138.5
As Ta As Ta Ta As As Ta Ta As, ×1, 23.55, +170.8, left the framework
Ta As As Ta As Ta As Ta Ta As, ×1, 22.08, +149.5
Ta As As As Ta Ta As Ta As Ta, ×1, 23.64, +141.9, left the framework
Ta As Ta Ta Ta Ta As As As As, ×1, 21.86, +111.8, left the framework
Ta As As As Ta Ta As As Ta Ta, ×1, 23.59, +111.8, left the framework
Ta Ta As Ta As Ta As As Ta As, ×1, 21.86, +147.8, left the framework
As As Ta As Ta Ta Ta Ta As As, ×1, 23.99, +132.9, left the framework
As As Ta Ta Ta Ta As As Ta As, ×1, 23.08, +112.7
As Ta Ta Ta Ta Ta As As As As, ×1, 23.57, +142.9, left the framework
Ta Ta As Ta Ta As As As Ta As, ×1, 21.80, +103.8, left the framework
As Ta As As Ta Ta As As Ta Ta, ×1, 22.47, +190.9, left the framework
Ta Ta As Ta Ta As As Ta As As, ×1, 22.28, +102.0, left the framework
As Ta As Ta As Ta As Ta Ta As, ×1, 22.97, +184.3, left the framework
As Ta As As Ta Ta As Ta As Ta, ×1, 22.60, +152.0, left the framework
As As As As Ta Ta As Ta Ta Ta, ×1, 22.87, +179.1, left the framework
Ta As As Ta Ta As As Ta Ta As, ×1, 22.58, +132.5
As As Ta Ta Ta Ta As Ta As As, ×1, 22.45, +67.7
Ta As Ta Ta As As As Ta Ta As, ×1, 22.87, +166.5, left the framework
Ta As As As Ta Ta Ta Ta As As, ×1, 22.82, +102.9, left the framework
Ta As Ta Ta As Ta As As Ta As, ×1, 22.49, +141.0, left the framework
As As As Ta Ta As Ta Ta As Ta, ×1, 22.66, +164.4, left the framework
Ta As As Ta Ta Ta As As Ta As, ×1, 21.51, +32.5
Ta Ta As Ta Ta Ta As As As As, ×1, 22.36, +104.0
As Ta Ta Ta Ta As As As Ta As, ×1, 23.11, +187.0, left the framework
Ta Ta As As Ta Ta Ta As As As, ×1, 22.77, +188.2, left the framework
As Ta Ta Ta Ta As As Ta As As, ×1, 22.07, +148.5
Ta As As As Ta Ta Ta As Ta As, ×1, 22.09, +149.3, left the framework
As As Ta Ta Ta As As Ta Ta As, ×1, 22.58, +112.5, left the framework
Ta As Ta Ta As Ta As Ta As As, ×1, 21.34, +131.7, left the framework
Ta As As Ta Ta Ta As Ta As As, ×1, 21.99, 0.0
Ta Ta Ta As Ta Ta As As As As, ×1, 22.64, +160.7, left the framework
As Ta As Ta Ta As Ta Ta As As, ×1, 22.54, +175.0, left the framework
Ta As As Ta Ta Ta As As As Ta, ×1, 22.69, +110.9, left the framework
Ta As Ta As Ta Ta As As Ta As, ×1, 21.78, +126.0
As As As Ta Ta As Ta Ta Ta As, ×1, 22.18, +162.9
Ta As As Ta As Ta Ta Ta As As, ×1, 22.36, +135.3, left the framework
Ta As Ta As Ta Ta As Ta As As, ×1, 22.47, +86.0, left the framework
Ta As As Ta As Ta Ta As Ta As, ×1, 22.11, +145.3, left the framework
As As Ta Ta Ta As As Ta As Ta, ×1, 24.12, +154.7, left the framework
As Ta As Ta Ta As Ta As Ta As, ×1, 23.50, +158.9, left the framework
As Ta As Ta As Ta As As Ta Ta, ×1, 24.50, +187.0, left the framework
Ta Ta Ta As Ta As As As Ta As, ×1, 21.53, +173.0, left the framework
As As As Ta Ta Ta Ta Ta As As, ×1, 23.30, +102.3, left the framework
As As Ta Ta Ta Ta As As As Ta, ×1, 24.60, +192.4, left the framework
Ta As As Ta Ta As As As Ta Ta, ×1, 22.37, +159.3, left the framework
As As Ta Ta As Ta Ta Ta As As, ×1, 23.25, +134.2, left the framework
Ta As Ta As Ta As As Ta Ta As, ×1, 22.87, +133.9, left the framework
As As As Ta Ta Ta Ta As Ta As, ×1, 25.25, +121.4, left the framework
Ta As As Ta Ta As As Ta As Ta, ×1, 22.49, +158.9, left the framework
As As As Ta As Ta As Ta Ta Ta, ×1, 22.24, +186.5, left the framework
Ta As Ta Ta Ta As Ta As As As, ×1, 23.14, +189.3, left the framework
As Ta As As Ta Ta As Ta Ta As, ×1, 23.02, +138.5, left the framework
Ta Ta Ta As Ta As As Ta As As, ×1, 22.48, +160.6, left the framework
As Ta As Ta Ta Ta Ta As As As, ×1, 22.99, +166.6, left the framework

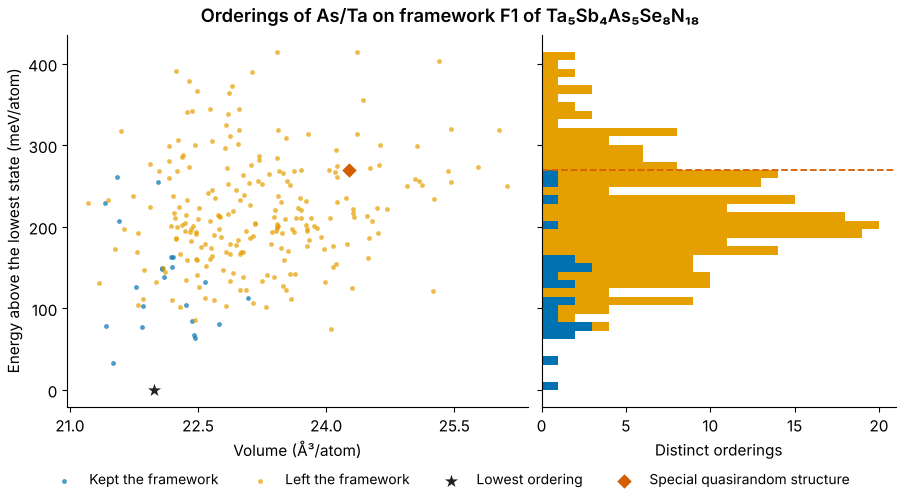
The 252 distinct orderings of As/Ta in the 40-atom cell of framework F1 lie from 0.0 to +415.2 meV/atom once relaxed. The special quasirandom structure lies at +270.2. The mean over all arrangements is +211.3. In 229 the atoms left the framework.
